# Absorption with the atoms in motion: Al5Bi2Cl21, polymorph F1

The nominal charges in Al5Bi2Cl21 are Al +3, Bi +3 and Cl -1.

## Absorption with the atoms in motion, of Al5Bi2Cl21 in polymorph F1

Structure: F1-1 (P1), 56 atoms, which stands for 50% of the polymorph's weight at 300 K; these results are for that ordering alone

Displacing a supercell's atoms lets light drive transitions that the static crystal forbids, by momentum or by symmetry, and it shifts and smears the allowed ones. So the independent-particle spectrum of the main supercell of 56 atoms, from the calculation of the gap against temperature, is compared at rest and as displaced for 300 K. Each is VASP's, in r²SCAN+rVV10 at the held density, on a 3×2×2 mesh of 6 distinct wave vectors, with Gaussians of 0.1 eV. It is used up to 8.04 eV, within which the empty bands cover every transition. The density comes from one wave vector and the mesh need not have the crystal's symmetry, so directions that should be alike can differ a little.

### At rest

The least gap on the mesh is 4.0446 eV. VASP printed these diagonal components:

```
  frequency dependent IMAGINARY DIELECTRIC FUNCTION (independent particle, no local field effects) density-density
     E(ev)      X         Y         Z
    3.000000    0.000000    0.000000    0.000000
    3.100000    0.000000    0.000000    0.000000
    3.200000    0.000000    0.000000    0.000000
    3.300000    0.000000    0.000000    0.000000
    3.400000    0.000000    0.000000    0.000000
    3.500000    0.000000    0.000000    0.000000
    3.600000    0.000000    0.000000    0.000000
    3.700000    0.000000    0.000000    0.000000
    3.800000    0.000006    0.000007    0.000001
    3.900000    0.001241    0.001544    0.000310
    4.000000    0.045017    0.059977    0.013523
    4.100000    0.346328    0.517776    0.125707
    4.200000    0.814408    1.288706    0.353605
    4.300000    1.124596    1.788797    0.541373
    4.400000    1.323199    1.785739    0.684829
    4.500000    1.577733    1.399557    1.087185
    4.600000    1.793037    1.932613    1.809775
    4.700000    2.592999    2.553989    3.424657
    4.800000    3.403350    2.677788    4.887204
    4.900000    3.506563    2.337748    4.773240
    5.000000    3.575811    2.008592    4.796052
    5.100000    3.858061    2.619211    4.180406
    5.200000    3.271712    3.002859    3.397713
    5.300000    3.102991    2.923585    3.577293
    5.400000    3.689875    3.154427    3.934278
    5.500000    3.232076    3.008038    3.384568
    5.600000    2.851641    2.898882    3.042253
    5.700000    2.862317    3.020889    3.054949
    5.800000    2.944932    3.138419    3.071555
    5.900000    3.036307    2.967663    3.077918
    6.000000    2.976964    2.712983    3.007930
    6.100000    2.793023    2.542020    2.761089
    6.200000    2.588791    2.386239    2.636626
    6.300000    2.341094    2.281863    2.443629
    6.400000    2.215513    2.185720    2.262968
    6.500000    2.104770    2.207231    2.336477
    6.600000    2.112365    2.053052    2.223354
    6.700000    2.152542    1.914245    1.995416
    6.800000    2.110254    1.940027    1.935835
    6.900000    2.042941    1.962045    2.041102
    7.000000    1.967076    1.836624    2.206441
    7.100000    1.957805    1.722661    2.116908
    7.200000    1.863900    1.797337    1.892768
    7.300000    1.920252    1.851751    1.841088
    7.400000    1.870223    1.847617    1.852190
    7.500000    1.738980    1.732816    1.830222
    7.600000    1.594803    1.568156    1.776600
    7.700000    1.419185    1.480972    1.702019
    7.800000    1.352828    1.320548    1.585223
    7.900000    1.195479    1.139335    1.366795
    8.000000    1.106382    1.114495    1.262014
```

### At 300 K, pattern 1, forward

The least gap on the mesh is 3.8375 eV. VASP printed these diagonal components:

```
  frequency dependent IMAGINARY DIELECTRIC FUNCTION (independent particle, no local field effects) density-density
     E(ev)      X         Y         Z
    3.000000    0.000000    0.000000    0.000000
    3.100000    0.000000    0.000000    0.000000
    3.200000    0.000000    0.000000    0.000000
    3.300000    0.000000    0.000000    0.000000
    3.400000    0.000000    0.000000    0.000000
    3.500000    0.000000    0.000000    0.000001
    3.600000    0.000036    0.000172    0.000233
    3.700000    0.002605    0.012764    0.014288
    3.800000    0.035618    0.161124    0.132549
    3.900000    0.142036    0.488459    0.268662
    4.000000    0.280260    0.643302    0.386269
    4.100000    0.637882    0.902730    1.110203
    4.200000    1.345169    1.003924    2.680558
    4.300000    1.548833    0.818884    2.478159
    4.400000    1.503217    1.031260    1.818219
    4.500000    2.276096    1.517475    2.595192
    4.600000    2.684765    2.147455    3.824571
    4.700000    3.228859    2.802761    4.435774
    4.800000    3.693645    3.553237    4.182655
    4.900000    3.669107    3.780977    3.845775
    5.000000    3.589633    2.726935    3.480923
    5.100000    3.656004    2.508344    3.343324
    5.200000    3.123028    2.458099    3.110148
    5.300000    2.896743    2.420423    3.087498
    5.400000    3.237074    2.846379    3.365909
    5.500000    3.426793    3.158000    3.398724
    5.600000    3.196674    3.068388    3.085993
    5.700000    2.843651    2.852541    2.851981
    5.800000    2.595673    2.602805    2.894137
    5.900000    2.637058    2.496293    2.838322
    6.000000    2.740768    2.374961    2.611481
    6.100000    2.613162    2.412146    2.559534
    6.200000    2.539975    2.543012    2.398156
    6.300000    2.581275    2.379930    2.178415
    6.400000    2.497628    2.159704    2.153621
    6.500000    2.477044    2.082830    2.223855
    6.600000    2.341710    2.161213    2.171017
    6.700000    2.206506    2.090118    2.085589
    6.800000    2.175814    2.151111    2.034658
    6.900000    2.071908    2.111476    1.981559
    7.000000    2.024614    2.014358    1.953864
    7.100000    2.019387    1.964638    1.895968
    7.200000    1.903765    1.945355    1.771061
    7.300000    1.773201    1.849619    1.622353
    7.400000    1.743307    1.659087    1.556352
    7.500000    1.649019    1.525949    1.499925
    7.600000    1.662699    1.439756    1.415606
    7.700000    1.611410    1.382842    1.397856
    7.800000    1.419043    1.376626    1.373196
    7.900000    1.430291    1.362132    1.375444
    8.000000    1.425308    1.453197    1.399119
```

### At 300 K, pattern 1, reversed

The least gap on the mesh is 3.7479 eV. VASP printed these diagonal components:

```
  frequency dependent IMAGINARY DIELECTRIC FUNCTION (independent particle, no local field effects) density-density
     E(ev)      X         Y         Z
    3.000000    0.000000    0.000000    0.000000
    3.100000    0.000000    0.000000    0.000000
    3.200000    0.000000    0.000000    0.000000
    3.300000    0.000000    0.000000    0.000000
    3.400000    0.000000    0.000000    0.000000
    3.500000    0.000025    0.000055    0.000002
    3.600000    0.002294    0.005768    0.000249
    3.700000    0.036979    0.110270    0.005498
    3.800000    0.138392    0.428238    0.035923
    3.900000    0.305774    0.609202    0.100024
    4.000000    0.481727    0.839507    0.145507
    4.100000    0.493629    1.220686    0.270378
    4.200000    0.745663    1.508811    0.581771
    4.300000    1.265298    1.743084    0.729019
    4.400000    2.213726    2.528836    0.835699
    4.500000    2.337182    2.050157    0.914140
    4.600000    2.059588    1.534262    1.272581
    4.700000    2.893365    1.706015    2.129190
    4.800000    3.625960    1.739189    2.695625
    4.900000    3.028323    2.064612    3.173745
    5.000000    2.851937    2.425288    4.077867
    5.100000    2.910792    2.717867    4.329360
    5.200000    3.264196    2.986009    4.152243
    5.300000    3.263718    3.011695    4.470282
    5.400000    3.047748    2.963772    4.690242
    5.500000    3.004784    2.963365    3.872000
    5.600000    2.866248    2.862341    3.123507
    5.700000    2.970673    2.795166    3.311622
    5.800000    3.158471    2.673979    3.243214
    5.900000    3.030527    2.581477    3.019033
    6.000000    2.804556    2.490916    2.850732
    6.100000    2.675353    2.314474    2.775467
    6.200000    2.608477    2.118356    2.658458
    6.300000    2.497380    2.049552    2.578635
    6.400000    2.259576    2.059940    2.488384
    6.500000    2.153768    2.032341    2.541142
    6.600000    2.111619    1.960572    2.632206
    6.700000    2.117191    2.029698    2.661963
    6.800000    2.019141    2.007868    2.594887
    6.900000    1.967326    2.018750    2.431059
    7.000000    2.050422    2.009912    2.230959
    7.100000    2.016558    1.839569    2.110379
    7.200000    1.796695    1.690900    2.051835
    7.300000    1.602971    1.684115    2.008708
    7.400000    1.561766    1.741931    1.971967
    7.500000    1.513647    1.657100    1.929560
    7.600000    1.420657    1.537141    2.043025
    7.700000    1.332619    1.459545    2.004865
    7.800000    1.325350    1.437334    1.782052
    7.900000    1.291697    1.412646    1.593221
    8.000000    1.223078    1.408609    1.528913
```

### At 300 K, pattern 2, forward

The least gap on the mesh is 3.8364 eV. VASP printed these diagonal components:

```
  frequency dependent IMAGINARY DIELECTRIC FUNCTION (independent particle, no local field effects) density-density
     E(ev)      X         Y         Z
    3.000000    0.000000    0.000000    0.000000
    3.100000    0.000000    0.000000    0.000000
    3.200000    0.000000    0.000000    0.000000
    3.300000    0.000000    0.000000    0.000000
    3.400000    0.000000    0.000000    0.000000
    3.500000    0.000000    0.000000    0.000000
    3.600000    0.000032    0.000013    0.000010
    3.700000    0.003938    0.001965    0.001382
    3.800000    0.076850    0.054767    0.030318
    3.900000    0.298161    0.351267    0.126287
    4.000000    0.432612    0.910054    0.225555
    4.100000    0.722080    1.367773    0.541976
    4.200000    1.462595    1.218370    0.876218
    4.300000    1.585360    1.008811    0.728624
    4.400000    1.244720    1.025716    0.676437
    4.500000    1.685213    1.430428    1.187456
    4.600000    2.121203    2.044743    1.932863
    4.700000    2.612548    2.310472    3.346775
    4.800000    3.568320    2.715082    3.800779
    4.900000    4.059702    3.528657    3.042332
    5.000000    3.387898    3.314585    3.055723
    5.100000    3.171444    2.603495    3.947935
    5.200000    3.238894    2.545267    5.168047
    5.300000    3.245485    2.614668    5.045106
    5.400000    3.032972    2.389129    3.797135
    5.500000    2.960523    2.397449    3.250836
    5.600000    3.137360    2.625966    3.336092
    5.700000    3.193341    2.676090    3.406717
    5.800000    3.030919    2.697682    3.243114
    5.900000    2.855310    2.680726    3.041036
    6.000000    2.573851    2.636197    2.891416
    6.100000    2.541762    2.682886    3.002099
    6.200000    2.564120    2.754995    2.900260
    6.300000    2.572112    2.660244    2.729810
    6.400000    2.622019    2.483630    2.742996
    6.500000    2.491381    2.371321    2.607405
    6.600000    2.433297    2.328731    2.490218
    6.700000    2.294801    2.353531    2.476534
    6.800000    2.138685    2.335260    2.323921
    6.900000    1.958706    2.200309    2.251509
    7.000000    1.902279    2.104797    2.190304
    7.100000    1.852631    2.093883    2.081396
    7.200000    1.759173    1.872369    1.901638
    7.300000    1.668697    1.716415    1.830263
    7.400000    1.606470    1.658607    1.745576
    7.500000    1.438866    1.636565    1.698349
    7.600000    1.331533    1.568223    1.649723
    7.700000    1.374918    1.462763    1.538183
    7.800000    1.336539    1.418119    1.472381
    7.900000    1.264559    1.308051    1.453339
    8.000000    1.379683    1.324887    1.490336
```

### At 300 K, pattern 2, reversed

The least gap on the mesh is 3.6408 eV. VASP printed these diagonal components:

```
  frequency dependent IMAGINARY DIELECTRIC FUNCTION (independent particle, no local field effects) density-density
     E(ev)      X         Y         Z
    3.000000    0.000000    0.000000    0.000000
    3.100000    0.000000    0.000000    0.000000
    3.200000    0.000000    0.000000    0.000000
    3.300000    0.000000    0.000000    0.000000
    3.400000    0.000022    0.000102    0.000008
    3.500000    0.001562    0.007029    0.000642
    3.600000    0.016882    0.073555    0.008844
    3.700000    0.032686    0.143222    0.024184
    3.800000    0.040623    0.083064    0.034285
    3.900000    0.201031    0.190007    0.163239
    4.000000    0.636702    0.747226    0.448760
    4.100000    1.094388    1.387924    0.852471
    4.200000    1.200940    1.652252    1.483450
    4.300000    1.566608    2.049338    3.365644
    4.400000    2.118145    2.179064    3.628769
    4.500000    2.719354    1.969975    4.189902
    4.600000    2.632631    1.946436    3.910461
    4.700000    2.545910    2.084892    3.693584
    4.800000    3.200184    2.184553    4.684258
    4.900000    3.048624    2.282546    3.760955
    5.000000    3.078838    2.250477    2.591167
    5.100000    3.718232    2.424480    2.835039
    5.200000    4.037323    3.359976    3.208176
    5.300000    3.728946    3.718732    2.914082
    5.400000    3.041957    3.027580    2.722446
    5.500000    3.348832    3.107087    2.847197
    5.600000    3.482517    3.244106    2.863779
    5.700000    2.885127    2.921926    2.773941
    5.800000    2.650559    2.711747    2.564600
    5.900000    2.570941    2.473096    2.342174
    6.000000    2.510990    2.315607    2.277861
    6.100000    2.410177    2.248969    2.179629
    6.200000    2.308385    2.061538    2.104737
    6.300000    2.123387    1.981368    2.078301
    6.400000    2.023295    2.038425    2.058058
    6.500000    1.980391    2.000638    1.996995
    6.600000    1.858643    2.043042    1.951242
    6.700000    1.831616    1.973501    1.859843
    6.800000    1.870635    1.729828    1.905520
    6.900000    1.905628    1.744093    1.948714
    7.000000    1.914442    1.759712    1.973336
    7.100000    1.818007    1.734337    1.912598
    7.200000    1.712206    1.699626    1.851881
    7.300000    1.730943    1.583476    1.810513
    7.400000    1.782775    1.584034    1.807624
    7.500000    1.688112    1.540223    1.808324
    7.600000    1.720388    1.496363    1.740058
    7.700000    1.704886    1.458777    1.729094
    7.800000    1.559992    1.463908    1.720380
    7.900000    1.501095    1.443292    1.675083
    8.000000    1.473805    1.498002    1.648604
```

### The onset and the weight

VASP's data file has the same curves more finely. Averaged over the three directions, over steps of 0.02 eV, and over each pair of arrangements, they are:

```
E (eV), at rest, pattern 1, pattern 2
3.42 0.0000 0.0000 0.0001
3.44 0.0000 0.0000 0.0002
3.46 0.0000 0.0000 0.0004
3.48 0.0000 0.0000 0.0008
3.50 0.0000 0.0000 0.0016
3.52 0.0000 0.0000 0.0029
3.54 0.0000 0.0001 0.0050
3.56 0.0000 0.0003 0.0080
3.58 0.0000 0.0007 0.0119
3.60 0.0000 0.0015 0.0166
3.62 0.0000 0.0031 0.0216
3.64 0.0000 0.0060 0.0264
3.66 0.0000 0.0110 0.0304
3.68 0.0000 0.0189 0.0331
3.70 0.0000 0.0307 0.0345
3.72 0.0000 0.0470 0.0350
3.74 0.0000 0.0681 0.0354
3.76 0.0000 0.0939 0.0375
3.78 0.0000 0.1233 0.0429
3.80 0.0000 0.1554 0.0538
3.82 0.0000 0.1887 0.0716
3.84 0.0001 0.2222 0.0975
3.86 0.0002 0.2552 0.1316
3.88 0.0004 0.2875 0.1734
3.90 0.0011 0.3190 0.2221
3.92 0.0026 0.3492 0.2772
3.94 0.0056 0.3781 0.3389
3.96 0.0115 0.4058 0.4076
3.98 0.0222 0.4334 0.4839
4.00 0.0402 0.4631 0.5672
4.02 0.0685 0.4987 0.6555
4.04 0.1103 0.5444 0.7457
4.06 0.1677 0.6041 0.8341
4.08 0.2417 0.6804 0.9175
4.10 0.3306 0.7735 0.9940
4.12 0.4304 0.8806 1.0634
4.14 0.5348 0.9962 1.1272
4.16 0.6374 1.1123 1.1882
4.18 0.7327 1.2197 1.2498
4.20 0.8183 1.3094 1.3161
4.22 0.8947 1.3751 1.3901
4.24 0.9645 1.4143 1.4724
4.26 1.0304 1.4304 1.5595
4.28 1.0932 1.4319 1.6440
4.30 1.1511 1.4312 1.7160
4.32 1.2002 1.4402 1.7671
4.34 1.2366 1.4674 1.7942
4.36 1.2581 1.5155 1.8022
4.38 1.2658 1.5807 1.8034
4.40 1.2644 1.6552 1.8136
4.42 1.2610 1.7299 1.8464
4.44 1.2632 1.7980 1.9080
4.46 1.2775 1.8562 1.9952
4.48 1.3079 1.9051 2.0963
4.50 1.3559 1.9483 2.1961
4.52 1.4212 1.9908 2.2807
4.54 1.5026 2.0381 2.3428
4.56 1.5999 2.0953 2.3830
4.58 1.7138 2.1668 2.4090
4.60 1.8465 2.2550 2.4319
4.62 2.0016 2.3600 2.4628
4.64 2.1821 2.4794 2.5095
4.66 2.3886 2.6081 2.5760
4.68 2.6171 2.7392 2.6624
4.70 2.8569 2.8652 2.7666
4.72 3.0918 2.9791 2.8851
4.74 3.3026 3.0755 3.0125
4.76 3.4720 3.1519 3.1411
4.78 3.5893 3.2085 3.2600
4.80 3.6532 3.2475 3.3567
4.82 3.6708 3.2721 3.4193
4.84 3.6551 3.2845 3.4406
4.86 3.6205 3.2861 3.4203
4.88 3.5792 3.2774 3.3650
4.90 3.5396 3.2601 3.2865
4.92 3.5061 3.2375 3.1982
4.94 3.4806 3.2148 3.1121
4.96 3.4640 3.1974 3.0377
4.98 3.4571 3.1896 2.9817
5.00 3.4608 3.1927 2.9480
5.02 3.4753 3.2046 2.9385
5.04 3.4984 3.2207 2.9530
5.06 3.5246 3.2354 2.9896
5.08 3.5455 3.2439 3.0455
5.10 3.5510 3.2438 3.1176
5.12 3.5322 3.2354 3.2030
5.14 3.4847 3.2217 3.2986
5.16 3.4105 3.2062 3.4001
5.18 3.3189 3.1925 3.5010
5.20 3.2250 3.1825 3.5916
5.22 3.1462 3.1768 3.6600
5.24 3.0982 3.1747 3.6945
5.26 3.0914 3.1759 3.6866
5.28 3.1282 3.1811 3.6341
5.30 3.2029 3.1923 3.5429
5.32 3.3025 3.2117 3.4256
5.34 3.4091 3.2407 3.2990
5.36 3.5031 3.2781 3.1792
5.38 3.5673 3.3195 3.0784
5.40 3.5900 3.3578 3.0036
5.42 3.5679 3.3850 2.9566
5.44 3.5059 3.3946 2.9356
5.46 3.4158 3.3831 2.9368
5.48 3.3121 3.3513 2.9553
5.50 3.2090 3.3033 2.9857
5.52 3.1171 3.2453 3.0220
5.54 3.0427 3.1843 3.0581
5.56 2.9877 3.1262 3.0881
5.58 2.9515 3.0755 3.1077
5.60 2.9318 3.0345 3.1141
5.62 2.9257 3.0033 3.1064
5.64 2.9304 2.9804 3.0859
5.66 2.9427 2.9635 3.0549
5.68 2.9599 2.9499 3.0171
5.70 2.9794 2.9376 2.9762
5.72 2.9990 2.9249 2.9361
5.74 3.0170 2.9111 2.8995
5.76 3.0323 2.8958 2.8679
5.78 3.0438 2.8791 2.8409
5.80 3.0514 2.8614 2.8164
5.82 3.0547 2.8431 2.7917
5.84 3.0538 2.8248 2.7641
5.86 3.0488 2.8063 2.7324
5.88 3.0398 2.7873 2.6973
5.90 3.0271 2.7670 2.6606
5.92 3.0104 2.7448 2.6254
5.94 2.9898 2.7206 2.5940
5.96 2.9646 2.6951 2.5682
5.98 2.9343 2.6696 2.5485
6.00 2.8990 2.6457 2.5346
6.02 2.8595 2.6244 2.5256
6.04 2.8176 2.6057 2.5202
6.06 2.7756 2.5891 2.5169
6.08 2.7357 2.5736 2.5143
6.10 2.6989 2.5583 2.5108
6.12 2.6651 2.5429 2.5051
6.14 2.6333 2.5270 2.4964
6.16 2.6020 2.5109 2.4839
6.18 2.5702 2.4945 2.4679
6.20 2.5371 2.4777 2.4489
6.22 2.5029 2.4602 2.4279
6.24 2.4674 2.4416 2.4066
6.26 2.4308 2.4217 2.3868
6.28 2.3933 2.4002 2.3702
6.30 2.3556 2.3775 2.3578
6.32 2.3188 2.3539 2.3498
6.34 2.2848 2.3302 2.3448
6.36 2.2562 2.3075 2.3410
6.38 2.2349 2.2870 2.3359
6.40 2.2219 2.2701 2.3278
6.42 2.2164 2.2579 2.3157
6.44 2.2163 2.2508 2.2998
6.46 2.2182 2.2484 2.2811
6.48 2.2189 2.2494 2.2611
6.50 2.2158 2.2518 2.2415
6.52 2.2075 2.2533 2.2238
6.54 2.1937 2.2521 2.2093
6.56 2.1752 2.2474 2.1982
6.58 2.1534 2.2395 2.1902
6.60 2.1296 2.2297 2.1842
6.62 2.1052 2.2198 2.1784
6.64 2.0814 2.2113 2.1710
6.66 2.0590 2.2052 2.1608
6.68 2.0386 2.2012 2.1474
6.70 2.0209 2.1985 2.1315
6.72 2.0070 2.1957 2.1144
6.74 1.9973 2.1914 2.0971
6.76 1.9925 2.1848 2.0805
6.78 1.9922 2.1755 2.0650
6.80 1.9955 2.1638 2.0507
6.82 2.0009 2.1504 2.0376
6.84 2.0067 2.1362 2.0259
6.86 2.0115 2.1222 2.0159
6.88 2.0144 2.1090 2.0078
6.90 2.0152 2.0971 2.0016
6.92 2.0144 2.0862 1.9966
6.94 2.0126 2.0762 1.9920
6.96 2.0103 2.0667 1.9871
6.98 2.0074 2.0573 1.9812
7.00 2.0032 2.0473 1.9741
7.02 1.9967 2.0362 1.9657
7.04 1.9866 2.0236 1.9561
7.06 1.9723 2.0090 1.9448
7.08 1.9539 1.9926 1.9314
7.10 1.9324 1.9743 1.9153
7.12 1.9099 1.9545 1.8961
7.14 1.8887 1.9330 1.8739
7.16 1.8710 1.9099 1.8496
7.18 1.8585 1.8853 1.8243
7.20 1.8517 1.8599 1.7996
7.22 1.8502 1.8347 1.7770
7.24 1.8530 1.8108 1.7577
7.26 1.8585 1.7895 1.7424
7.28 1.8650 1.7715 1.7312
7.30 1.8709 1.7570 1.7235
7.32 1.8750 1.7455 1.7185
7.34 1.8761 1.7358 1.7146
7.36 1.8735 1.7268 1.7106
7.38 1.8669 1.7170 1.7051
7.40 1.8565 1.7056 1.6974
7.42 1.8427 1.6921 1.6871
7.44 1.8264 1.6768 1.6748
7.46 1.8081 1.6605 1.6614
7.48 1.7884 1.6443 1.6479
7.50 1.7673 1.6293 1.6352
7.52 1.7449 1.6166 1.6236
7.54 1.7214 1.6064 1.6132
7.56 1.6969 1.5986 1.6034
7.58 1.6718 1.5924 1.5938
7.60 1.6465 1.5864 1.5844
7.62 1.6215 1.5796 1.5753
7.64 1.5974 1.5710 1.5667
7.66 1.5745 1.5600 1.5588
7.68 1.5535 1.5467 1.5517
7.70 1.5341 1.5314 1.5447
7.72 1.5155 1.5150 1.5374
7.74 1.4964 1.4982 1.5290
7.76 1.4748 1.4817 1.5191
7.78 1.4494 1.4663 1.5077
7.80 1.4192 1.4524 1.4952
7.82 1.3845 1.4403 1.4822
7.84 1.3465 1.4303 1.4696
7.86 1.3072 1.4222 1.4580
7.88 1.2690 1.4158 1.4483
7.90 1.2342 1.4110 1.4411
7.92 1.2048 1.4074 1.4371
7.94 1.1824 1.4050 1.4371
7.96 1.1678 1.4038 1.4421
7.98 1.1610 1.4041 1.4528
8.00 1.1613 1.4066 1.4696
8.02 1.1670 1.4119 1.4923
```

Each is summed from zero, a row standing for 0.01 eV on either side, and the table gives the photon energy by which the area reaches each value. Areas are used since the mesh leaves spikes in the curve itself.

| Area under ε₂ from zero (eV) | Reached at rest by (eV) | At 300 K, pattern 1 (eV) | At 300 K, pattern 2 (eV) | Shift (meV) |
| --- | --- | --- | --- | --- |
| 0.01 | 4.076 | 3.802 | 3.836 | −257 ± 17 |
| 0.03 | 4.133 | 3.889 | 3.938 | −220 ± 25 |
| 0.1 | 4.229 | 4.053 | 4.060 | −173 ± 3 |
| 0.3 | 4.402 | 4.246 | 4.235 | −161 ± 6 |
| 1 | 4.759 | 4.635 | 4.594 | −145 ± 20 |
| 3 | 5.341 | 5.271 | 5.238 | −87 ± 16 |

The area in each window, in eV, shows how the motion changes the absorption there.

| Window (eV) | At rest | At 300 K |
| --- | --- | --- |
| 3.5 to 4.0 | 0.0013 | 0.0651 ± 0.0075 |
| 4.0 to 4.5 | 0.4248 | 0.6794 ± 0.0423 |
| 4.5 to 5.0 | 1.4324 | 1.4336 ± 0.0126 |
| 5.0 to 5.5 | 1.6948 | 1.6225 ± 0.0026 |
| 5.5 to 6.0 | 1.5018 | 1.4454 ± 0.0107 |
| 6.0 to 6.5 | 1.2358 | 1.2079 ± 0.0042 |
| 6.5 to 7.0 | 1.0270 | 1.0658 ± 0.0186 |
| 7.0 to 7.5 | 0.9404 | 0.9040 ± 0.0097 |
| 7.5 to 8.0 | 0.7288 | 0.7549 ± 0.0056 |

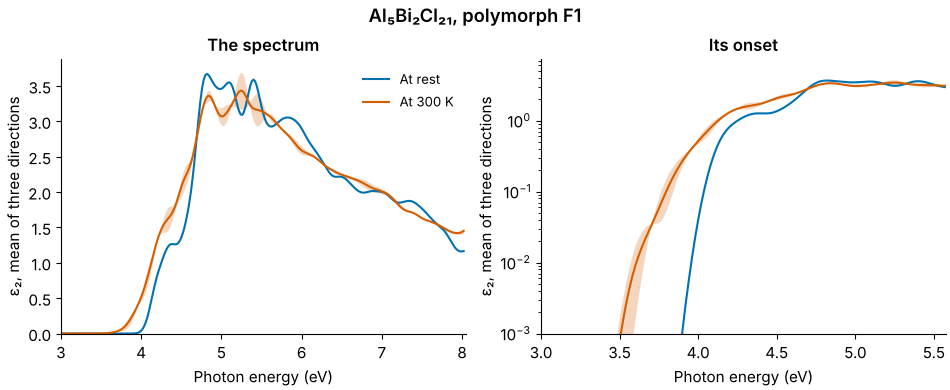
The imaginary part of the permittivity in a supercell of 56 atoms, at rest and displaced as at 300 K, on a linear and a logarithmic scale. The shading spans the two pairs of arrangements. Both curves have the same Gaussian smearing of 0.1 eV.

### Limits

The mesh's least gap at rest is 4.04 eV, against 4.06 eV at the wave vectors where the gap's shift is followed. A mesh this coarse can leave false peaks in either curve, and no finer one was tried.

The smallest areas can follow the smearing's tail and each arrangement's outermost levels, whose least gaps on the mesh are 3.84, 3.75, 3.84 and 3.64 eV. Those depend on the supercell's size, so these shifts aren't the gap's.

Electrons and holes don't interact, the gap is that of r²SCAN+rVV10, and spin–orbit coupling, thermal expansion and polar waves longer than the supercell are left out.

The bars are half the difference between two pairs of arrangements, and at least one in the last digit. They cover sampling alone, and two pairs can agree by chance.

The displacements are those of PET-MAD's harmonic phonons, and DFT's restoring work on them is 1.03 times the harmonic one.

### Wall time and hardware

VASP, r²SCAN+rVV10, self-consistent density and optical spectrum of a supercell of 56 atoms: a median of 11 min of wall time each (6 to 14 over 5 runs, to the nearest minute), on 60 virtual x86-64 CPUs of shared hosts, with one rank on each or on every other one
